# The search for the structures of Cs6KTlZn6Au4Cl24

The nominal charges in Cs6KTlZn6Au4Cl24 are Cs +1, K +1, Tl +1, Zn +2, Au +1 and Cl -1. A search relaxed 40202 starts, in cells of up to 42 atoms, and found 3870 distinct states, numbered from the lowest. These energies come from a learned interatomic potential, not from DFT, and are for static structures at zero pressure. They are in meV per atom above the lowest state. A structure is given by its space group, its conventional cell in Å and degrees, and one atom of each site, with its Wyckoff position and fractional coordinates. Wave vectors and meshes refer to the primitive cell that was calculated, which isn't always the one printed. An atom's neighbours are those within 1.2 times the distance of its nearest, with each distance scaled by the two atoms' covalent radii, and any within the sum of those radii.

## The course of the search

Of the states, 32 lie within 5 meV/atom of the lowest, 204 within 10, 2188 within 25, 3695 within 50 and 3792 within 100. After the first search, 3 more lineages each began from starts of their own, and then all were merged. Before the merger the first search ended at 0.0 meV/atom, and the others at +6.9, +4.5 and +3.6. No start reached the lowest state directly: it came from changing or reordering another, so a lower state may well exist. Within 50 meV/atom of it, starts reached 3659 states, 3064 of them only once and 199 twice. By the Chao1 estimate about 23463 more in that range were missed.

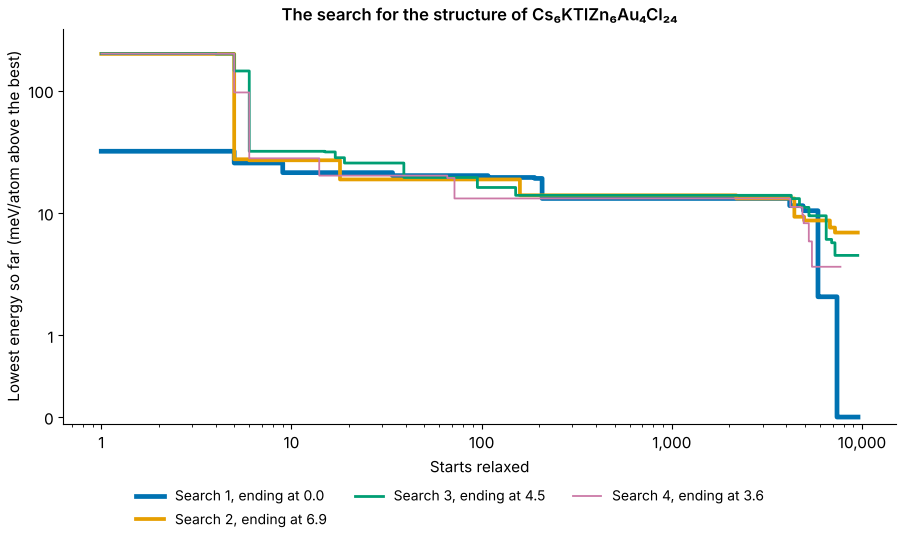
The lowest energy against the number of starts in 4 independent searches, which ended at 0.0, 6.9, 4.5 and 3.6 meV/atom above the lowest state. They were then merged, and 3,960 more starts, not shown, found nothing lower. The energy axis is linear up to 1 meV/atom and logarithmic above.

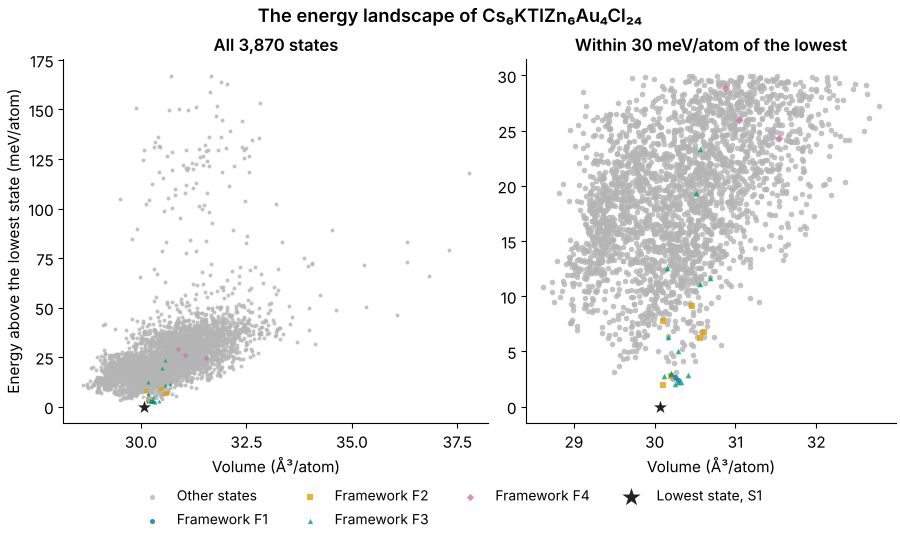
The energy and volume of the 3,870 states that the search relaxed fully, of which 2,699 lie within 30 meV/atom of the lowest. The lowest, S1, has space group P1 and 30.06 Å³/atom. Only the lower starts were followed to the end, so high states are under-counted. A framework's colour marks any state that loosely matches its geometry, in a cell of any size.

## The low-lying structures

S1, with 42 atoms in the cell that was calculated:
P1; a 9.520, b 9.779, c 14.036, α 82.2, β 77.3, γ 89.6
Cs 0.722 0.021 0.685
Cs 0.782 0.249 0.004
Cs 0.055 0.854 0.946
Cs 0.198 0.982 0.289
Cs 0.970 0.480 0.596
Cs 0.442 0.414 0.367
K 0.420 0.538 0.750
Tl 0.087 0.392 0.142
Zn 0.502 0.853 0.021
Zn 0.843 0.245 0.392
Zn 0.199 0.156 0.682
Zn 0.632 0.896 0.425
Zn 0.364 0.184 0.891
Zn 0.256 0.813 0.580
Au 0.780 0.614 0.887
Au 0.733 0.890 0.171
Au 0.426 0.494 0.045
Au 0.907 0.683 0.283
Cl 0.723 0.662 0.736
Cl 0.240 0.703 0.452
Cl 0.145 0.702 0.727
Cl 0.977 0.170 0.772
Cl 0.839 0.575 0.036
Cl 0.520 0.770 0.178
Cl 0.398 0.694 0.945
Cl 0.707 0.942 0.928
Cl 0.188 0.335 0.912
Cl 0.579 0.285 0.831
Cl 0.438 0.296 0.146
Cl 0.329 0.021 0.033
Cl 0.080 0.305 0.371
Cl 0.699 0.313 0.525
Cl 0.777 0.327 0.253
Cl 0.129 0.686 0.181
Cl 0.511 0.046 0.347
Cl 0.938 0.020 0.149
Cl 0.846 0.998 0.433
Cl 0.691 0.673 0.395
Cl 0.498 0.829 0.586
Cl 0.340 0.033 0.778
Cl 0.173 0.033 0.556
Cl 0.305 0.359 0.616
Cs has 7 to 10 Cl at 3.34–4.05 Å; K has 7 Cl at 3.09–3.38 Å; Tl has 6 Cl at 3.04–3.48 Å; Zn has 4 Cl at 2.19–2.40 Å; Au has 2 Cl at 2.26–2.33 Å.
Volume 30.06 Å³/atom. Energy 0.0 meV/atom.
By those neighbours, the Cs polyhedra share corners, edges and faces with one another and form a three-dimensional network; no two K share an anion; no two Tl share an anion; the Zn polyhedra share corners with one another and form isolated groups; no two Au share an anion. All the bonds between cations and anions together form a three-dimensional network.

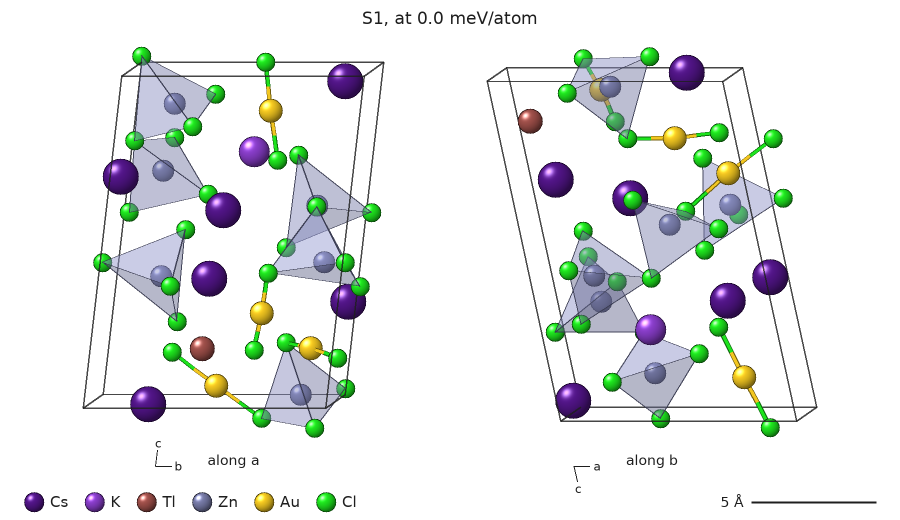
S1, at 0.0 meV/atom, seen along a (left) and along b (right), with its conventional cell outlined. Polyhedra are drawn round Zn, and the bonds of Cs, K and Tl are left out.

S2, with 42 atoms in the cell that was calculated:
P1; a 9.586, b 10.074, c 13.571, α 81.7, β 77.3, γ 89.6
Cs 0.777 0.234 0.007
Cs 0.054 0.815 0.967
Cs 0.190 0.978 0.303
Cs 0.994 0.499 0.582
Cs 0.449 0.429 0.350
Cs 0.487 0.532 0.700
K 0.712 0.041 0.692
Tl 0.086 0.401 0.143
Zn 0.512 0.848 0.015
Zn 0.845 0.246 0.401
Zn 0.167 0.151 0.681
Zn 0.623 0.915 0.433
Zn 0.339 0.169 0.902
Zn 0.257 0.815 0.596
Au 0.796 0.631 0.861
Au 0.734 0.877 0.176
Au 0.424 0.496 0.034
Au 0.896 0.685 0.310
Cl 0.777 0.722 0.700
Cl 0.284 0.708 0.459
Cl 0.165 0.681 0.740
Cl 0.945 0.202 0.754
Cl 0.816 0.556 0.024
Cl 0.528 0.756 0.178
Cl 0.413 0.697 0.933
Cl 0.717 0.936 0.922
Cl 0.167 0.317 0.923
Cl 0.561 0.249 0.837
Cl 0.423 0.297 0.135
Cl 0.331 0.000 0.042
Cl 0.083 0.298 0.376
Cl 0.708 0.319 0.538
Cl 0.780 0.326 0.256
Cl 0.120 0.676 0.212
Cl 0.516 0.052 0.334
Cl 0.934 0.008 0.158
Cl 0.835 0.009 0.447
Cl 0.676 0.689 0.419
Cl 0.490 0.881 0.599
Cl 0.289 0.028 0.791
Cl 0.133 0.006 0.569
Cl 0.301 0.328 0.597
Cs has 7 to 9 Cl at 3.32–3.98 Å (uncounted ones from 4.04); K has 7 Cl at 3.10–3.33 Å; Tl has 6 Cl at 3.04–3.59 Å; Zn has 4 Cl at 2.19–2.38 Å; Au has 2 Cl at 2.26–2.32 Å.
Volume 30.11 Å³/atom. Energy +2.0 meV/atom.
By those neighbours, the Cs polyhedra share corners, edges and faces with one another and form a three-dimensional network; no two K share an anion; no two Tl share an anion; the Zn polyhedra share corners with one another and form isolated groups; no two Au share an anion. All the bonds between cations and anions together form a three-dimensional network.

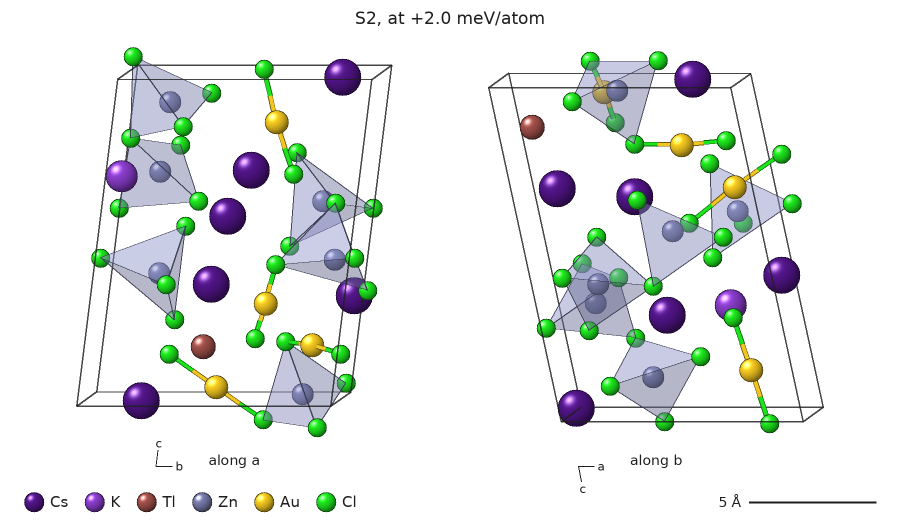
S2, at +2.0 meV/atom, seen along a (left) and along b (right), with its conventional cell outlined. Polyhedra are drawn round Zn, and the bonds of Cs, K and Tl are left out.

S3, with 42 atoms in the cell that was calculated:
P1; a 9.586, b 9.839, c 13.950, α 95.9, β 103.8, γ 90.6
Cs 0.284 0.964 0.690
Cs 0.206 0.754 0.010
Cs 0.947 0.195 0.964
Cs 0.819 0.039 0.305
Cs 0.550 0.571 0.354
Cs 0.509 0.468 0.707
K 0.982 0.531 0.591
Tl 0.886 0.638 0.157
Zn 0.490 0.149 0.019
Zn 0.148 0.737 0.402
Zn 0.826 0.848 0.688
Zn 0.389 0.079 0.427
Zn 0.657 0.825 0.909
Zn 0.763 0.198 0.596
Au 0.204 0.362 0.824
Au 0.268 0.112 0.174
Au 0.566 0.508 0.041
Au 0.116 0.318 0.295
Cl 0.186 0.299 0.659
Cl 0.758 0.309 0.462
Cl 0.837 0.334 0.737
Cl 0.039 0.773 0.762
Cl 0.225 0.418 0.989
Cl 0.481 0.230 0.179
Cl 0.590 0.311 0.943
Cl 0.283 0.057 0.930
Cl 0.825 0.671 0.929
Cl 0.435 0.736 0.853
Cl 0.556 0.703 0.140
Cl 0.675 0.995 0.042
Cl 0.907 0.704 0.386
Cl 0.267 0.652 0.540
Cl 0.209 0.658 0.262
Cl 0.893 0.335 0.195
Cl 0.500 0.939 0.341
Cl 0.060 0.986 0.154
Cl 0.173 0.980 0.435
Cl 0.335 0.306 0.405
Cl 0.525 0.127 0.589
Cl 0.705 0.968 0.793
Cl 0.884 0.001 0.585
Cl 0.687 0.677 0.596
Cs has 7 to 9 Cl at 3.30–3.95 Å; K has 7 Cl at 3.09–3.46 Å; Tl has 5 Cl at 3.07–3.19 Å; Zn has 4 Cl at 2.19–2.38 Å; Au has 2 Cl at 2.27–2.32 Å.
Volume 30.25 Å³/atom. Energy +2.1 meV/atom.
By those neighbours, the Cs polyhedra share corners, edges and faces with one another and form a three-dimensional network; no two K share an anion; no two Tl share an anion; the Zn polyhedra share corners with one another and form isolated groups; no two Au share an anion. All the bonds between cations and anions together form a three-dimensional network.

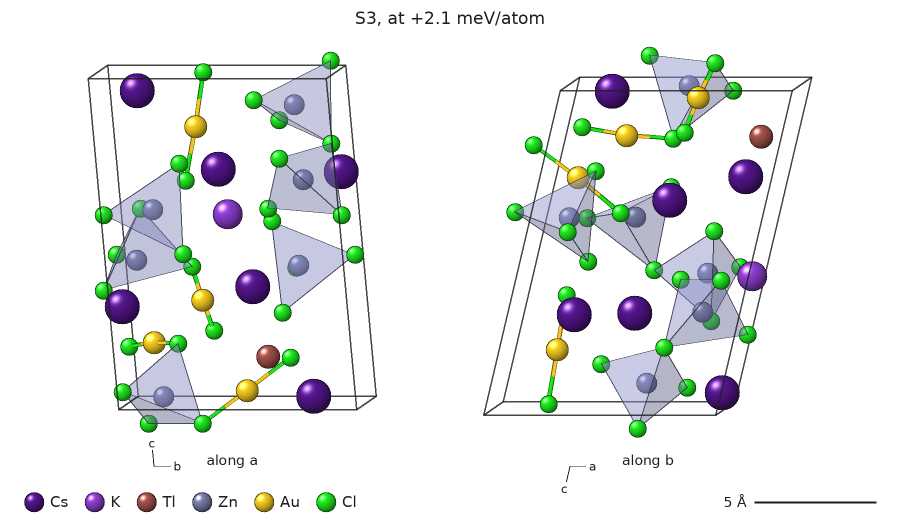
S3, at +2.1 meV/atom, seen along a (left) and along b (right), with its conventional cell outlined. Polyhedra are drawn round Zn, and the bonds of Cs, K and Tl are left out.

S4, with 42 atoms in the cell that was calculated:
P1; a 9.559, b 9.932, c 13.970, α 97.0, β 104.4, γ 90.1
Cs 0.278 0.975 0.690
Cs 0.215 0.755 0.010
Cs 0.941 0.177 0.960
Cs 0.819 0.033 0.301
Cs 0.566 0.554 0.338
Cs 0.521 0.477 0.702
K 0.992 0.520 0.611
Tl 0.911 0.615 0.145
Zn 0.492 0.144 0.017
Zn 0.149 0.736 0.403
Zn 0.821 0.846 0.681
Zn 0.387 0.078 0.422
Zn 0.650 0.820 0.900
Zn 0.760 0.194 0.594
Au 0.208 0.384 0.877
Au 0.273 0.108 0.173
Au 0.568 0.497 0.029
Au 0.112 0.313 0.292
Cl 0.216 0.325 0.715
Cl 0.768 0.305 0.465
Cl 0.841 0.324 0.739
Cl 0.037 0.785 0.764
Cl 0.193 0.430 0.037
Cl 0.487 0.224 0.178
Cl 0.583 0.296 0.932
Cl 0.277 0.060 0.931
Cl 0.817 0.665 0.916
Cl 0.425 0.738 0.845
Cl 0.571 0.695 0.129
Cl 0.675 0.989 0.036
Cl 0.904 0.706 0.365
Cl 0.252 0.656 0.546
Cl 0.226 0.657 0.269
Cl 0.885 0.325 0.194
Cl 0.503 0.938 0.338
Cl 0.065 0.982 0.154
Cl 0.174 0.980 0.435
Cl 0.335 0.304 0.401
Cl 0.521 0.133 0.587
Cl 0.690 0.960 0.783
Cl 0.880 0.996 0.579
Cl 0.694 0.671 0.583
Cs has 8 or 9 Cl at 3.31–3.86 Å; K has 6 Cl at 3.10–3.34 Å; Tl has 5 Cl at 3.06–3.31 Å; Zn has 4 Cl at 2.19–2.40 Å; Au has 2 Cl at 2.26–2.33 Å.
Volume 30.33 Å³/atom. Energy +2.3 meV/atom.
By those neighbours, the Cs polyhedra share corners, edges and faces with one another and form a three-dimensional network; no two K share an anion; no two Tl share an anion; the Zn polyhedra share corners with one another and form isolated groups; no two Au share an anion. All the bonds between cations and anions together form a three-dimensional network.

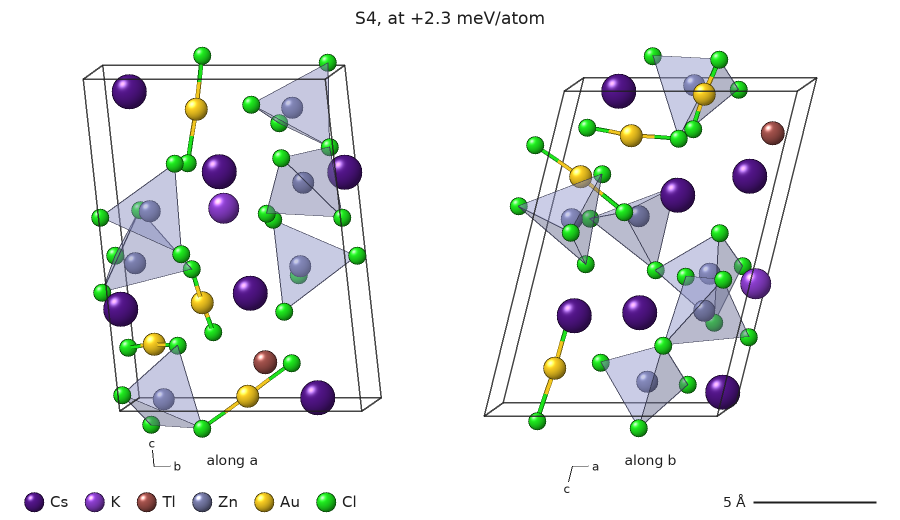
S4, at +2.3 meV/atom, seen along a (left) and along b (right), with its conventional cell outlined. Polyhedra are drawn round Zn, and the bonds of Cs, K and Tl are left out.

S5, with 42 atoms in the cell that was calculated:
P1; a 9.579, b 9.907, c 13.939, α 96.7, β 104.3, γ 90.5
Cs 0.271 0.968 0.685
Cs 0.201 0.748 0.003
Cs 0.934 0.176 0.955
Cs 0.810 0.027 0.297
Cs 0.551 0.552 0.336
Cs 0.511 0.471 0.700
K 0.980 0.519 0.598
Tl 0.893 0.614 0.143
Zn 0.484 0.139 0.013
Zn 0.141 0.730 0.397
Zn 0.812 0.842 0.677
Zn 0.379 0.072 0.418
Zn 0.643 0.816 0.897
Zn 0.752 0.191 0.589
Au 0.201 0.374 0.859
Au 0.264 0.102 0.169
Au 0.559 0.495 0.027
Au 0.104 0.307 0.287
Cl 0.199 0.315 0.695
Cl 0.756 0.300 0.457
Cl 0.832 0.323 0.733
Cl 0.028 0.777 0.757
Cl 0.198 0.419 0.023
Cl 0.479 0.217 0.174
Cl 0.576 0.295 0.931
Cl 0.271 0.054 0.926
Cl 0.809 0.661 0.914
Cl 0.418 0.733 0.842
Cl 0.557 0.694 0.126
Cl 0.668 0.986 0.032
Cl 0.897 0.697 0.367
Cl 0.250 0.650 0.540
Cl 0.211 0.650 0.260
Cl 0.878 0.320 0.188
Cl 0.493 0.931 0.334
Cl 0.055 0.977 0.148
Cl 0.165 0.973 0.429
Cl 0.326 0.298 0.396
Cl 0.514 0.127 0.582
Cl 0.685 0.956 0.780
Cl 0.872 0.994 0.575
Cl 0.682 0.667 0.580
Cs has 8 or 9 Cl at 3.30–3.87 Å; K has 6 Cl at 3.11–3.39 Å; Tl has 5 Cl at 3.06–3.28 Å; Zn has 4 Cl at 2.19–2.40 Å; Au has 2 Cl at 2.27–2.33 Å.
Volume 30.29 Å³/atom. Energy +2.3 meV/atom.
By those neighbours, the Cs polyhedra share corners, edges and faces with one another and form a three-dimensional network; no two K share an anion; no two Tl share an anion; the Zn polyhedra share corners with one another and form isolated groups; no two Au share an anion. All the bonds between cations and anions together form a three-dimensional network.

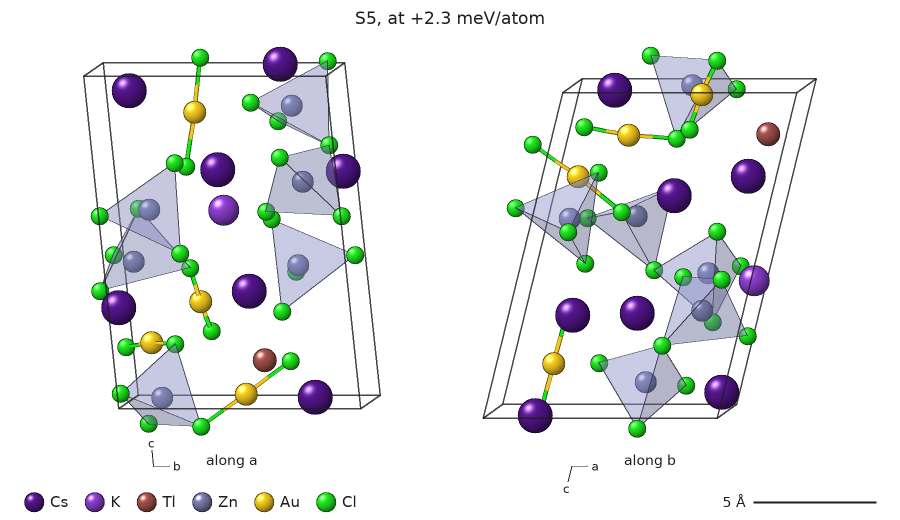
S5, at +2.3 meV/atom, seen along a (left) and along b (right), with its conventional cell outlined. Polyhedra are drawn round Zn, and the bonds of Cs, K and Tl are left out.

S6, with 42 atoms in the cell that was calculated:
P1; a 9.515, b 9.922, c 13.943, α 82.8, β 77.0, γ 89.0
Cs 0.722 0.021 0.686
Cs 0.775 0.247 0.008
Cs 0.061 0.841 0.952
Cs 0.194 0.968 0.295
Cs 0.975 0.482 0.590
Cs 0.446 0.414 0.362
K 0.089 0.389 0.144
Tl 0.427 0.526 0.743
Zn 0.512 0.859 0.019
Zn 0.845 0.241 0.392
Zn 0.190 0.154 0.683
Zn 0.626 0.900 0.425
Zn 0.356 0.182 0.897
Zn 0.255 0.809 0.584
Au 0.784 0.611 0.885
Au 0.738 0.892 0.171
Au 0.432 0.512 0.032
Au 0.905 0.683 0.284
Cl 0.730 0.663 0.734
Cl 0.251 0.698 0.454
Cl 0.143 0.696 0.730
Cl 0.968 0.189 0.770
Cl 0.842 0.569 0.036
Cl 0.528 0.773 0.176
Cl 0.413 0.712 0.934
Cl 0.719 0.944 0.928
Cl 0.180 0.333 0.923
Cl 0.573 0.276 0.834
Cl 0.426 0.316 0.135
Cl 0.334 0.022 0.037
Cl 0.083 0.293 0.371
Cl 0.701 0.314 0.526
Cl 0.780 0.322 0.252
Cl 0.129 0.681 0.183
Cl 0.506 0.049 0.345
Cl 0.942 0.021 0.149
Cl 0.841 0.999 0.432
Cl 0.686 0.679 0.395
Cl 0.496 0.840 0.588
Cl 0.327 0.035 0.783
Cl 0.157 0.021 0.563
Cl 0.305 0.347 0.611
Cs has 7 to 9 Cl at 3.34–3.85 Å; K has 6 Cl at 3.02–3.44 Å; Tl has 7 Cl at 3.10–3.54 Å; Zn has 4 Cl at 2.19–2.40 Å; Au has 2 Cl at 2.26–2.33 Å.
Volume 30.29 Å³/atom. Energy +2.4 meV/atom.
By those neighbours, the Cs polyhedra share corners, edges and faces with one another and form a three-dimensional network; no two K share an anion; no two Tl share an anion; the Zn polyhedra share corners with one another and form isolated groups; no two Au share an anion. All the bonds between cations and anions together form a three-dimensional network.

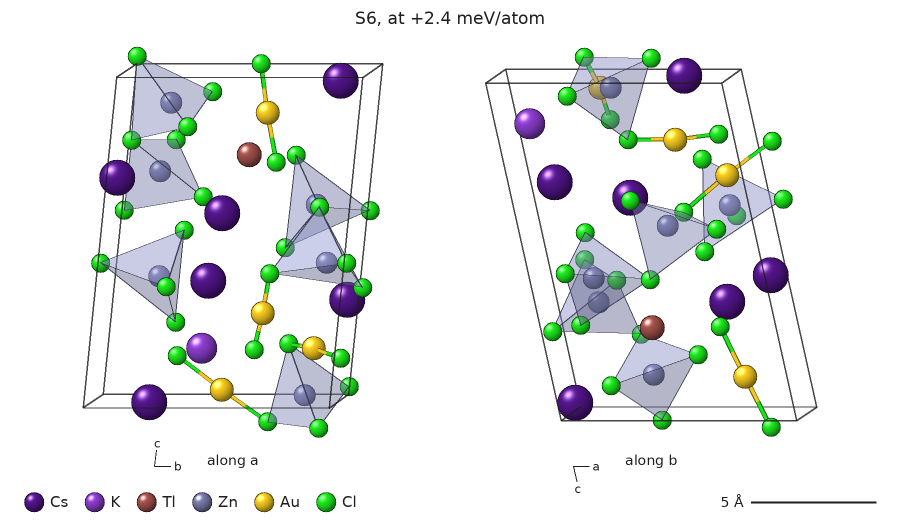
S6, at +2.4 meV/atom, seen along a (left) and along b (right), with its conventional cell outlined. Polyhedra are drawn round Zn, and the bonds of Cs, K and Tl are left out.

S7, with 42 atoms in the cell that was calculated:
P1; a 9.550, b 9.684, c 14.163, α 83.5, β 77.3, γ 89.2
Cs 0.726 0.017 0.686
Cs 0.183 0.965 0.297
Cs 0.098 0.361 0.137
Cs 0.974 0.470 0.607
Cs 0.433 0.404 0.372
Cs 0.048 0.846 0.947
K 0.432 0.533 0.743
Tl 0.771 0.248 0.996
Zn 0.496 0.865 0.019
Zn 0.837 0.250 0.402
Zn 0.197 0.147 0.689
Zn 0.622 0.897 0.425
Zn 0.368 0.186 0.889
Zn 0.255 0.804 0.584
Au 0.776 0.599 0.890
Au 0.726 0.909 0.165
Au 0.454 0.507 0.033
Au 0.897 0.690 0.271
Cl 0.725 0.659 0.741
Cl 0.235 0.692 0.457
Cl 0.152 0.694 0.730
Cl 0.976 0.164 0.781
Cl 0.835 0.553 0.037
Cl 0.516 0.785 0.174
Cl 0.400 0.704 0.941
Cl 0.703 0.947 0.929
Cl 0.201 0.347 0.897
Cl 0.587 0.281 0.834
Cl 0.476 0.311 0.132
Cl 0.322 0.036 0.034
Cl 0.075 0.293 0.386
Cl 0.697 0.317 0.537
Cl 0.768 0.329 0.267
Cl 0.119 0.697 0.172
Cl 0.493 0.045 0.352
Cl 0.931 0.039 0.140
Cl 0.834 0.998 0.434
Cl 0.680 0.677 0.381
Cl 0.498 0.824 0.585
Cl 0.341 0.025 0.782
Cl 0.162 0.022 0.565
Cl 0.307 0.345 0.619
Cs has 7 to 9 Cl at 3.29–3.87 Å; K has 7 Cl at 3.06–3.37 Å; Tl has 6 Cl at 3.14–3.41 Å; Zn has 4 Cl at 2.19–2.43 Å; Au has 2 Cl at 2.26–2.33 Å.
Volume 30.23 Å³/atom. Energy +2.5 meV/atom.
By those neighbours, the Cs polyhedra share corners, edges and faces with one another and form a three-dimensional network; no two K share an anion; no two Tl share an anion; the Zn polyhedra share corners with one another and form isolated groups; no two Au share an anion. All the bonds between cations and anions together form a three-dimensional network.

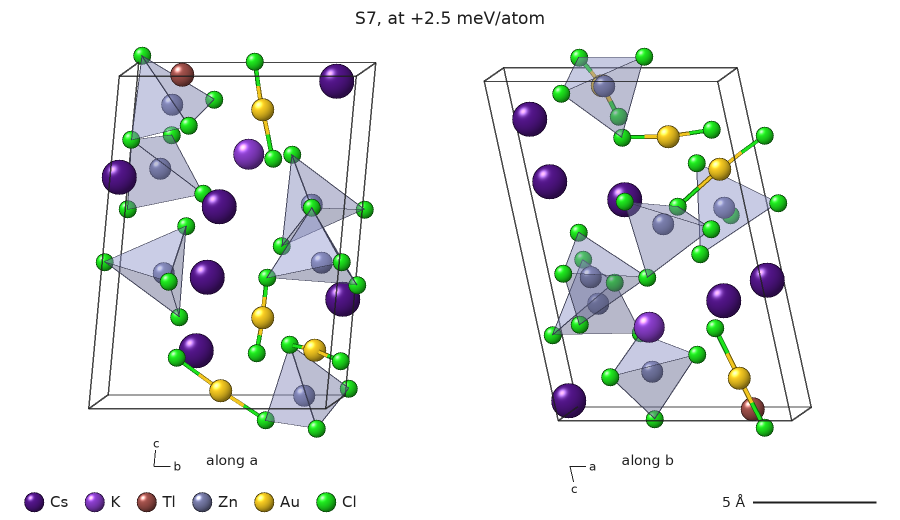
S7, at +2.5 meV/atom, seen along a (left) and along b (right), with its conventional cell outlined. Polyhedra are drawn round Zn, and the bonds of Cs, K and Tl are left out.

S8, with 42 atoms in the cell that was calculated:
P1; a 9.557, b 9.859, c 13.976, α 83.1, β 76.2, γ 89.5
Cs 0.723 0.033 0.688
Cs 0.053 0.823 0.956
Cs 0.182 0.975 0.295
Cs 0.987 0.482 0.593
Cs 0.440 0.427 0.349
Cs 0.463 0.523 0.715
K 0.774 0.232 0.003
Tl 0.092 0.384 0.141
Zn 0.506 0.852 0.020
Zn 0.841 0.257 0.396
Zn 0.179 0.150 0.689
Zn 0.614 0.916 0.424
Zn 0.356 0.178 0.903
Zn 0.246 0.813 0.588
Au 0.794 0.603 0.877
Au 0.729 0.898 0.170
Au 0.439 0.492 0.036
Au 0.889 0.689 0.287
Cl 0.758 0.688 0.726
Cl 0.253 0.707 0.454
Cl 0.152 0.687 0.732
Cl 0.963 0.199 0.779
Cl 0.836 0.531 0.028
Cl 0.522 0.771 0.178
Cl 0.410 0.693 0.942
Cl 0.715 0.940 0.932
Cl 0.191 0.337 0.915
Cl 0.580 0.263 0.850
Cl 0.454 0.293 0.131
Cl 0.323 0.009 0.038
Cl 0.081 0.301 0.374
Cl 0.703 0.332 0.532
Cl 0.780 0.338 0.256
Cl 0.114 0.681 0.187
Cl 0.496 0.060 0.341
Cl 0.930 0.035 0.140
Cl 0.829 0.013 0.431
Cl 0.669 0.691 0.398
Cl 0.485 0.864 0.588
Cl 0.319 0.034 0.786
Cl 0.124 0.012 0.577
Cl 0.304 0.326 0.594
Cs has 7 to 9 Cl at 3.31–3.93 Å (uncounted ones from 4.02); K has 6 Cl at 3.09–3.27 Å; Tl has 6 Cl at 3.04–3.54 Å; Zn has 4 Cl at 2.19–2.39 Å; Au has 2 Cl at 2.26–2.33 Å.
Volume 30.22 Å³/atom. Energy +2.6 meV/atom.
By those neighbours, the Cs polyhedra share corners, edges and faces with one another and form a three-dimensional network; no two K share an anion; no two Tl share an anion; the Zn polyhedra share corners with one another and form isolated groups; no two Au share an anion. All the bonds between cations and anions together form a three-dimensional network.

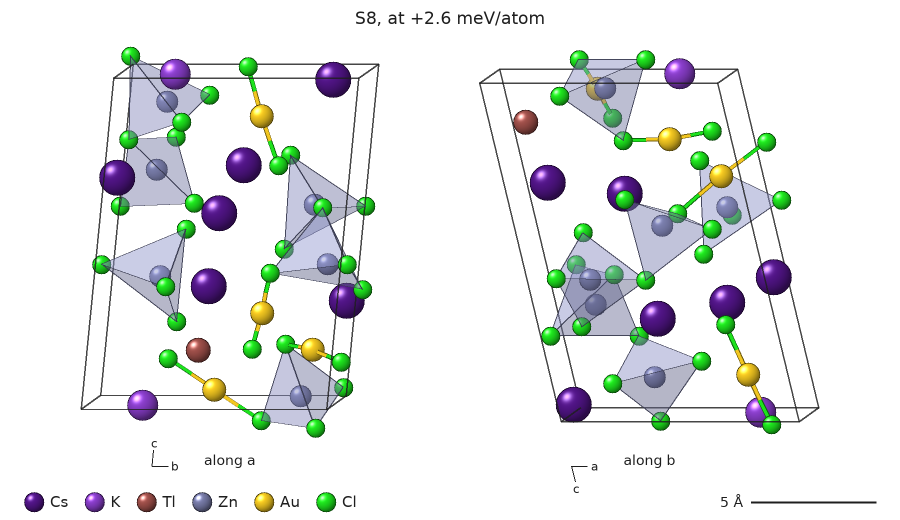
S8, at +2.6 meV/atom, seen along a (left) and along b (right), with its conventional cell outlined. Polyhedra are drawn round Zn, and the bonds of Cs, K and Tl are left out.

S9, with 42 atoms in the cell that was calculated:
P1; a 9.515, b 9.952, c 13.878, α 82.7, β 77.2, γ 87.6
Cs 0.714 0.035 0.694
Cs 0.766 0.248 0.014
Cs 0.065 0.825 0.963
Cs 0.188 0.972 0.302
Cs 0.440 0.428 0.357
Cs 0.988 0.498 0.583
K 0.079 0.395 0.153
Tl 0.477 0.520 0.699
Zn 0.515 0.856 0.020
Zn 0.840 0.249 0.401
Zn 0.171 0.158 0.690
Zn 0.619 0.914 0.430
Zn 0.334 0.185 0.908
Zn 0.255 0.810 0.597
Au 0.791 0.615 0.885
Au 0.734 0.887 0.176
Au 0.425 0.513 0.033
Au 0.902 0.687 0.299
Cl 0.745 0.676 0.731
Cl 0.266 0.708 0.461
Cl 0.172 0.676 0.738
Cl 0.952 0.221 0.767
Cl 0.835 0.567 0.041
Cl 0.527 0.769 0.180
Cl 0.424 0.712 0.931
Cl 0.721 0.944 0.934
Cl 0.149 0.325 0.940
Cl 0.548 0.281 0.844
Cl 0.411 0.318 0.138
Cl 0.332 0.018 0.044
Cl 0.079 0.294 0.379
Cl 0.702 0.333 0.534
Cl 0.774 0.326 0.259
Cl 0.128 0.677 0.202
Cl 0.501 0.060 0.345
Cl 0.934 0.015 0.156
Cl 0.833 0.009 0.440
Cl 0.680 0.689 0.407
Cl 0.492 0.865 0.594
Cl 0.305 0.039 0.794
Cl 0.125 0.008 0.583
Cl 0.305 0.330 0.603
Cs has 7 to 9 Cl at 3.33–3.93 Å; K has 6 Cl at 3.01–3.37 Å; Tl has 6 Cl at 3.07–3.55 Å; Zn has 4 Cl at 2.19–2.39 Å; Au has 2 Cl at 2.26–2.33 Å.
Volume 30.25 Å³/atom. Energy +2.7 meV/atom.
By those neighbours, the Cs polyhedra share corners, edges and faces with one another and form a three-dimensional network; no two K share an anion; no two Tl share an anion; the Zn polyhedra share corners with one another and form isolated groups; no two Au share an anion. All the bonds between cations and anions together form a three-dimensional network.

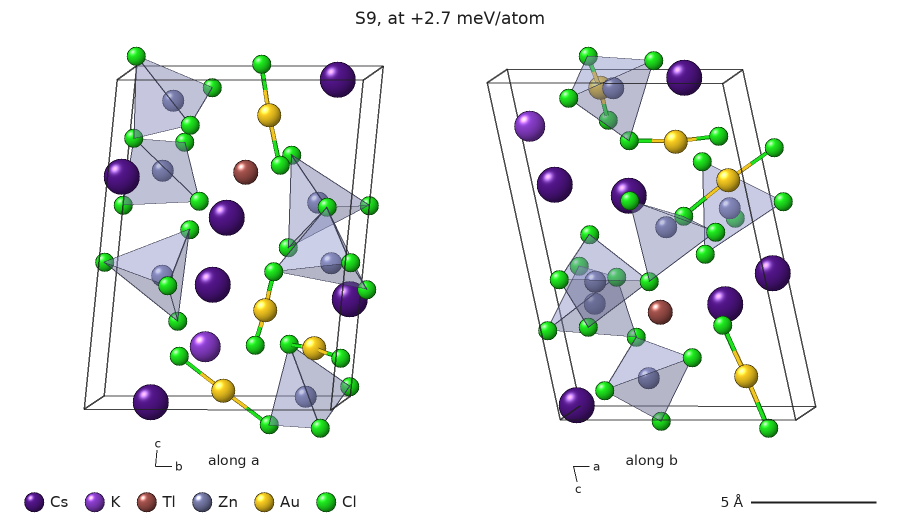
S9, at +2.7 meV/atom, seen along a (left) and along b (right), with its conventional cell outlined. Polyhedra are drawn round Zn, and the bonds of Cs, K and Tl are left out.

S10, with 42 atoms in the cell that was calculated:
P1; a 9.560, b 10.093, c 13.597, α 82.2, β 77.3, γ 88.3
Cs 0.766 0.236 0.012
Cs 0.064 0.813 0.968
Cs 0.188 0.967 0.304
Cs 0.995 0.500 0.576
Cs 0.445 0.424 0.351
Cs 0.494 0.532 0.691
K 0.081 0.395 0.147
Tl 0.717 0.046 0.695
Zn 0.522 0.851 0.012
Zn 0.846 0.241 0.399
Zn 0.162 0.152 0.683
Zn 0.619 0.915 0.432
Zn 0.333 0.171 0.906
Zn 0.256 0.815 0.597
Au 0.805 0.626 0.866
Au 0.738 0.876 0.174
Au 0.428 0.510 0.025
Au 0.898 0.682 0.308
Cl 0.777 0.714 0.707
Cl 0.284 0.704 0.461
Cl 0.169 0.680 0.739
Cl 0.941 0.215 0.755
Cl 0.833 0.554 0.026
Cl 0.536 0.755 0.174
Cl 0.430 0.709 0.922
Cl 0.727 0.939 0.923
Cl 0.152 0.311 0.936
Cl 0.552 0.253 0.840
Cl 0.411 0.314 0.129
Cl 0.338 0.004 0.043
Cl 0.083 0.288 0.376
Cl 0.709 0.321 0.536
Cl 0.778 0.322 0.255
Cl 0.123 0.668 0.211
Cl 0.511 0.052 0.332
Cl 0.935 0.006 0.156
Cl 0.834 0.006 0.442
Cl 0.677 0.690 0.416
Cl 0.487 0.882 0.597
Cl 0.285 0.030 0.793
Cl 0.122 0.003 0.575
Cl 0.300 0.322 0.598
Cs has 7 to 9 Cl at 3.33–3.96 Å; K has 6 Cl at 3.01–3.42 Å; Tl has 7 Cl at 3.08–3.45 Å; Zn has 4 Cl at 2.19–2.37 Å; Au has 2 Cl at 2.26–2.32 Å.
Volume 30.20 Å³/atom. Energy +2.7 meV/atom.
By those neighbours, the Cs polyhedra share corners, edges and faces with one another and form a three-dimensional network; no two K share an anion; no two Tl share an anion; the Zn polyhedra share corners with one another and form isolated groups; no two Au share an anion. All the bonds between cations and anions together form a three-dimensional network.

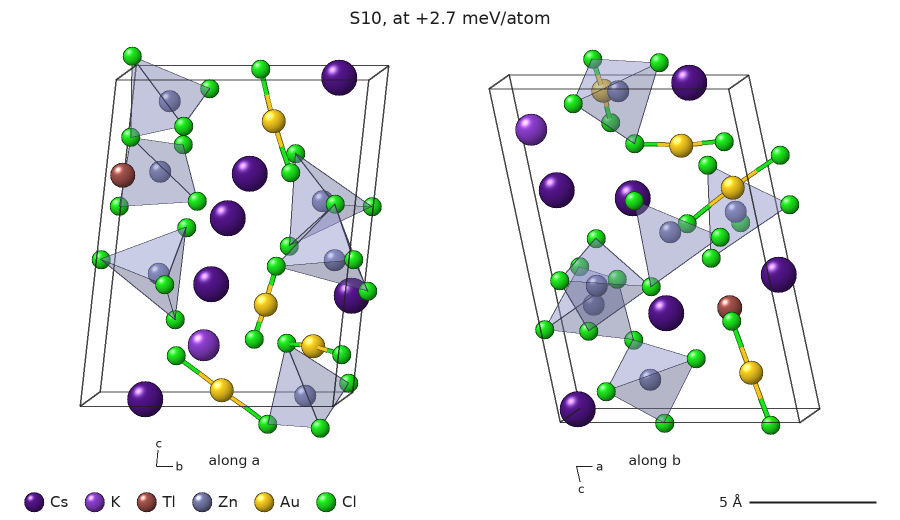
S10, at +2.7 meV/atom, seen along a (left) and along b (right), with its conventional cell outlined. Polyhedra are drawn round Zn, and the bonds of Cs, K and Tl are left out.

S11, with 42 atoms in the cell that was calculated:
P1; a 9.451, b 10.024, c 13.846, α 81.1, β 77.5, γ 86.3
Cs 0.714 0.024 0.694
Cs 0.759 0.235 0.012
Cs 0.072 0.800 0.981
Cs 0.183 0.950 0.308
Cs 0.423 0.425 0.350
Cs 0.500 0.527 0.683
K 0.068 0.390 0.149
Tl 0.994 0.472 0.559
Zn 0.531 0.843 0.018
Zn 0.837 0.236 0.394
Zn 0.151 0.159 0.689
Zn 0.606 0.912 0.432
Zn 0.321 0.168 0.912
Zn 0.232 0.808 0.611
Au 0.823 0.611 0.852
Au 0.736 0.868 0.181
Au 0.426 0.508 0.027
Au 0.890 0.668 0.320
Cl 0.812 0.677 0.688
Cl 0.252 0.692 0.482
Cl 0.178 0.681 0.758
Cl 0.933 0.248 0.750
Cl 0.826 0.558 0.018
Cl 0.537 0.746 0.180
Cl 0.447 0.709 0.921
Cl 0.737 0.931 0.934
Cl 0.132 0.306 0.945
Cl 0.537 0.253 0.847
Cl 0.399 0.311 0.132
Cl 0.337 0.997 0.047
Cl 0.078 0.272 0.371
Cl 0.708 0.322 0.528
Cl 0.764 0.323 0.254
Cl 0.120 0.648 0.228
Cl 0.499 0.053 0.331
Cl 0.930 0.000 0.161
Cl 0.824 0.998 0.439
Cl 0.663 0.683 0.419
Cl 0.472 0.881 0.594
Cl 0.273 0.030 0.800
Cl 0.100 0.005 0.589
Cl 0.292 0.321 0.595
Cs has 8 or 10 Cl at 3.32–4.02 Å (uncounted ones from 4.03); K has 6 Cl at 3.00–3.42 Å; Tl has 6 Cl at 3.11–3.45 Å; Zn has 4 Cl at 2.19–2.38 Å; Au has 2 Cl at 2.26–2.32 Å.
Volume 30.11 Å³/atom. Energy +2.8 meV/atom.
By those neighbours, the Cs polyhedra share corners, edges and faces with one another and form a three-dimensional network; no two K share an anion; no two Tl share an anion; the Zn polyhedra share corners with one another and form isolated groups; no two Au share an anion. All the bonds between cations and anions together form a three-dimensional network.

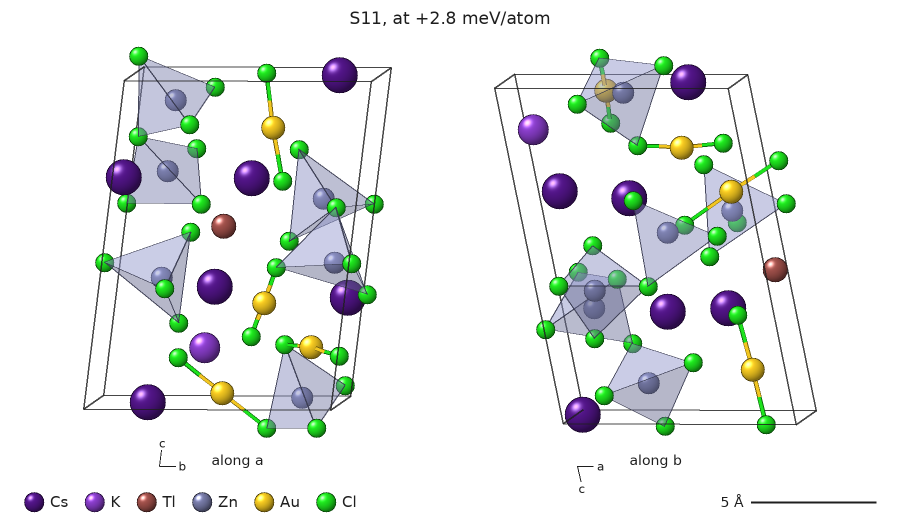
S11, at +2.8 meV/atom, seen along a (left) and along b (right), with its conventional cell outlined. Polyhedra are drawn round Zn, and the bonds of Cs, K and Tl are left out.

S12, with 42 atoms in the cell that was calculated:
P1; a 9.557, b 9.910, c 13.922, α 84.6, β 76.7, γ 89.6
Cs 0.710 0.045 0.692
Cs 0.775 0.244 0.017
Cs 0.054 0.799 0.970
Cs 0.177 0.950 0.310
Cs 0.446 0.417 0.365
Cs 0.499 0.537 0.702
K 0.103 0.362 0.167
Tl 0.015 0.471 0.593
Zn 0.518 0.853 0.018
Zn 0.848 0.254 0.402
Zn 0.165 0.152 0.696
Zn 0.604 0.920 0.431
Zn 0.331 0.175 0.918
Zn 0.235 0.805 0.601
Au 0.802 0.643 0.815
Au 0.737 0.889 0.175
Au 0.430 0.506 0.037
Au 0.879 0.681 0.300
Cl 0.816 0.714 0.653
Cl 0.250 0.692 0.467
Cl 0.166 0.668 0.740
Cl 0.952 0.235 0.767
Cl 0.783 0.579 0.979
Cl 0.530 0.768 0.176
Cl 0.419 0.700 0.934
Cl 0.723 0.943 0.929
Cl 0.152 0.319 0.951
Cl 0.547 0.267 0.856
Cl 0.428 0.316 0.141
Cl 0.331 0.007 0.048
Cl 0.089 0.281 0.387
Cl 0.722 0.345 0.537
Cl 0.787 0.336 0.262
Cl 0.103 0.662 0.202
Cl 0.495 0.059 0.341
Cl 0.941 0.016 0.156
Cl 0.821 0.015 0.438
Cl 0.658 0.694 0.407
Cl 0.471 0.880 0.593
Cl 0.282 0.030 0.803
Cl 0.107 0.999 0.592
Cl 0.312 0.315 0.607
Cs has 7 to 9 Cl at 3.32–4.03 Å (uncounted ones from 4.12); K has 5 Cl at 3.00–3.08 Å; Tl has 7 Cl at 3.11–3.51 Å; Zn has 4 Cl at 2.19–2.38 Å; Au has 2 Cl at 2.27–2.32 Å.
Volume 30.42 Å³/atom. Energy +2.9 meV/atom.
By those neighbours, the Cs polyhedra share corners, edges and faces with one another and form a three-dimensional network; no two K share an anion; no two Tl share an anion; the Zn polyhedra share corners with one another and form isolated groups; no two Au share an anion. All the bonds between cations and anions together form a three-dimensional network.

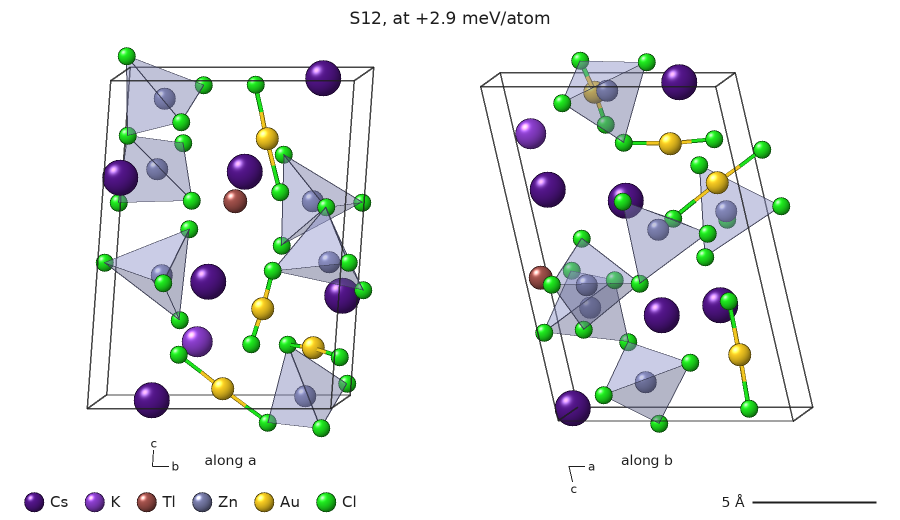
S12, at +2.9 meV/atom, seen along a (left) and along b (right), with its conventional cell outlined. Polyhedra are drawn round Zn, and the bonds of Cs, K and Tl are left out.

S13, with 42 atoms in the cell that was calculated:
P1; a 9.496, b 9.979, c 13.858, α 82.3, β 77.1, γ 87.8
Cs 0.722 0.037 0.688
Cs 0.777 0.241 0.007
Cs 0.072 0.803 0.971
Cs 0.191 0.958 0.303
Cs 0.445 0.430 0.348
Cs 0.509 0.536 0.685
K 0.096 0.383 0.150
Tl 0.013 0.476 0.565
Zn 0.532 0.851 0.013
Zn 0.851 0.249 0.391
Zn 0.167 0.161 0.685
Zn 0.615 0.920 0.426
Zn 0.334 0.175 0.908
Zn 0.242 0.811 0.602
Au 0.819 0.628 0.835
Au 0.744 0.881 0.174
Au 0.439 0.510 0.025
Au 0.895 0.678 0.308
Cl 0.822 0.697 0.671
Cl 0.262 0.699 0.469
Cl 0.181 0.680 0.746
Cl 0.952 0.248 0.750
Cl 0.812 0.571 0.001
Cl 0.539 0.760 0.174
Cl 0.443 0.709 0.921
Cl 0.739 0.939 0.926
Cl 0.151 0.318 0.940
Cl 0.552 0.263 0.845
Cl 0.423 0.314 0.130
Cl 0.342 0.004 0.041
Cl 0.092 0.282 0.372
Cl 0.723 0.337 0.524
Cl 0.785 0.335 0.250
Cl 0.122 0.660 0.213
Cl 0.508 0.062 0.329
Cl 0.944 0.010 0.153
Cl 0.833 0.011 0.433
Cl 0.669 0.692 0.410
Cl 0.481 0.886 0.589
Cl 0.285 0.036 0.795
Cl 0.112 0.007 0.585
Cl 0.310 0.324 0.592
Cs has 8 or 9 Cl at 3.31–3.99 Å (uncounted ones from 4.08); K has 5 Cl at 3.00–3.11 Å; Tl has 6 Cl at 3.11–3.45 Å; Zn has 4 Cl at 2.19–2.37 Å; Au has 2 Cl at 2.26–2.32 Å.
Volume 30.20 Å³/atom. Energy +3.0 meV/atom.
By those neighbours, the Cs polyhedra share corners, edges and faces with one another and form a three-dimensional network; no two K share an anion; no two Tl share an anion; the Zn polyhedra share corners with one another and form isolated groups; no two Au share an anion. All the bonds between cations and anions together form a three-dimensional network.

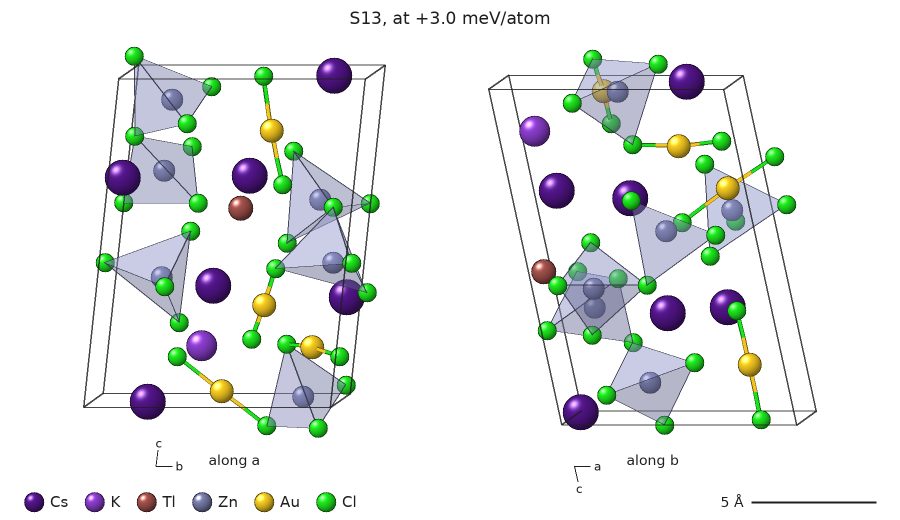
S13, at +3.0 meV/atom, seen along a (left) and along b (right), with its conventional cell outlined. Polyhedra are drawn round Zn, and the bonds of Cs, K and Tl are left out.

S14, with 42 atoms in the cell that was calculated:
P1; a 9.503, b 9.969, c 13.859, α 82.5, β 77.0, γ 88.1
Cs 0.714 0.039 0.693
Cs 0.770 0.240 0.013
Cs 0.063 0.800 0.976
Cs 0.183 0.957 0.309
Cs 0.440 0.429 0.354
Cs 0.503 0.537 0.691
K 0.092 0.379 0.157
Tl 0.007 0.475 0.571
Zn 0.525 0.850 0.018
Zn 0.844 0.249 0.396
Zn 0.160 0.160 0.691
Zn 0.607 0.920 0.431
Zn 0.327 0.175 0.914
Zn 0.234 0.811 0.607
Au 0.811 0.631 0.833
Au 0.737 0.881 0.178
Au 0.432 0.508 0.031
Au 0.886 0.678 0.313
Cl 0.817 0.701 0.669
Cl 0.256 0.698 0.474
Cl 0.173 0.677 0.750
Cl 0.945 0.248 0.756
Cl 0.799 0.573 0.999
Cl 0.532 0.760 0.179
Cl 0.434 0.707 0.927
Cl 0.731 0.939 0.931
Cl 0.145 0.317 0.947
Cl 0.544 0.263 0.851
Cl 0.418 0.313 0.136
Cl 0.335 0.003 0.047
Cl 0.085 0.281 0.379
Cl 0.716 0.338 0.529
Cl 0.780 0.335 0.254
Cl 0.114 0.660 0.218
Cl 0.501 0.061 0.335
Cl 0.937 0.010 0.158
Cl 0.825 0.011 0.438
Cl 0.661 0.693 0.415
Cl 0.472 0.886 0.594
Cl 0.277 0.035 0.802
Cl 0.104 0.006 0.591
Cl 0.305 0.323 0.599
Cs has 8 or 9 Cl at 3.31–3.98 Å; K has 5 Cl at 2.99–3.10 Å; Tl has 6 Cl at 3.10–3.43 Å; Zn has 4 Cl at 2.19–2.37 Å; Au has 2 Cl at 2.26–2.32 Å.
Volume 30.20 Å³/atom. Energy +3.0 meV/atom.
By those neighbours, the Cs polyhedra share corners, edges and faces with one another and form a three-dimensional network; no two K share an anion; no two Tl share an anion; the Zn polyhedra share corners with one another and form isolated groups; no two Au share an anion. All the bonds between cations and anions together form a three-dimensional network.

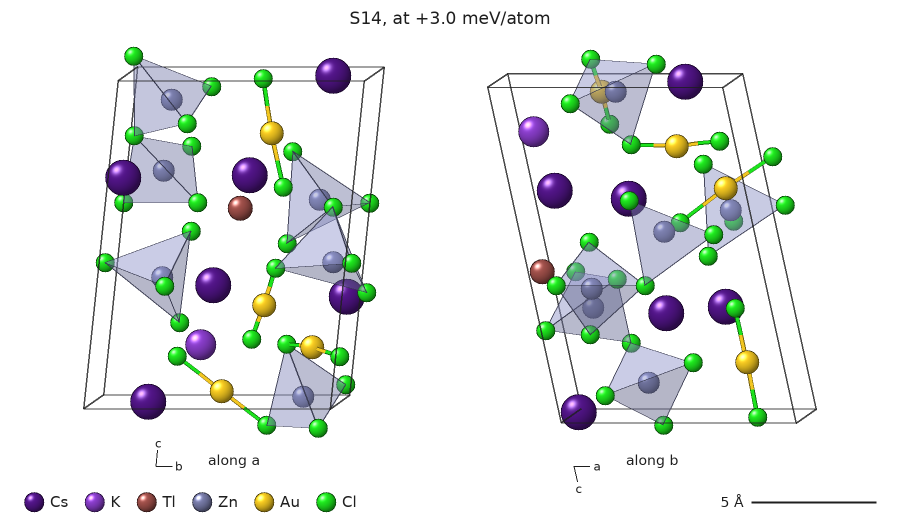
S14, at +3.0 meV/atom, seen along a (left) and along b (right), with its conventional cell outlined. Polyhedra are drawn round Zn, and the bonds of Cs, K and Tl are left out.

S15, with 42 atoms in the cell that was calculated:
P1; a 9.509, b 12.066, c 12.665, α 100.6, β 103.3, γ 113.0
Cs 0.740 0.115 0.020
Cs 0.790 0.284 0.415
Cs 0.428 0.450 0.345
Cs 0.473 0.592 0.759
Cs 0.101 0.752 0.691
Cs 0.162 0.928 0.085
K 0.742 0.577 0.102
Tl 0.162 0.471 0.002
Zn 0.204 0.099 0.446
Zn 0.362 0.238 0.002
Zn 0.817 0.456 0.756
Zn 0.079 0.578 0.353
Zn 0.538 0.805 0.102
Zn 0.683 0.938 0.655
Au 0.056 0.178 0.657
Au 0.486 0.156 0.717
Au 0.391 0.869 0.376
Au 0.835 0.863 0.446
Cl 0.596 0.320 0.151
Cl 0.948 0.954 0.324
Cl 0.622 0.026 0.516
Cl 0.174 0.270 0.536
Cl 0.323 0.050 0.896
Cl 0.368 0.150 0.347
Cl 0.723 0.309 0.853
Cl 0.526 0.891 0.760
Cl 0.282 0.627 0.510
Cl 0.626 0.427 0.598
Cl 0.161 0.219 0.077
Cl 0.879 0.635 0.890
Cl 0.021 0.391 0.235
Cl 0.028 0.445 0.713
Cl 0.501 0.653 0.192
Cl 0.388 0.389 0.912
Cl 0.723 0.771 0.570
Cl 0.307 0.723 0.949
Cl 0.869 0.596 0.392
Cl 0.572 0.991 0.206
Cl 0.938 0.088 0.778
Cl 0.740 0.821 0.030
Cl 0.254 0.000 0.578
Cl 0.155 0.713 0.239
Cs has 9 Cl at 3.36–4.05 Å (uncounted ones from 4.07); K has 7 Cl at 3.11–3.52 Å; Tl has 6 Cl at 3.05–3.65 Å (uncounted ones from 3.66); Zn has 4 Cl at 2.19–2.39 Å; Au has 2 Cl at 2.28–2.30 Å.
Volume 29.50 Å³/atom. Energy +3.1 meV/atom.
By those neighbours, the Cs polyhedra share corners, edges and faces with one another and form sheets; no two K share an anion; no two Tl share an anion; no two Zn share an anion; no two Au share an anion. All the bonds between cations and anions together form a three-dimensional network.

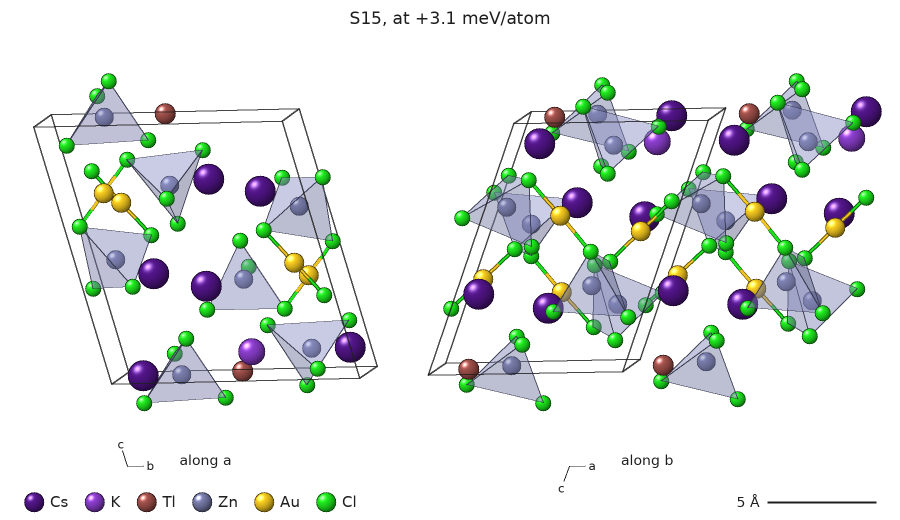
S15, at +3.1 meV/atom, seen along a (left) and along b (right), with its conventional cell outlined. Polyhedra are drawn round Zn, and the bonds of Cs, K and Tl are left out.

S16, with 42 atoms in the cell that was calculated:
P1; a 9.561, b 9.911, c 13.889, α 83.6, β 76.4, γ 89.2
Cs 0.725 0.033 0.689
Cs 0.059 0.819 0.960
Cs 0.182 0.964 0.300
Cs 0.991 0.481 0.588
Cs 0.441 0.424 0.351
Cs 0.468 0.520 0.713
K 0.086 0.378 0.143
Tl 0.761 0.236 0.015
Zn 0.517 0.857 0.018
Zn 0.840 0.251 0.394
Zn 0.175 0.151 0.692
Zn 0.612 0.914 0.425
Zn 0.353 0.179 0.907
Zn 0.248 0.811 0.592
Au 0.796 0.605 0.876
Au 0.739 0.899 0.171
Au 0.438 0.507 0.030
Au 0.891 0.685 0.289
Cl 0.763 0.687 0.723
Cl 0.260 0.703 0.457
Cl 0.155 0.684 0.735
Cl 0.960 0.211 0.778
Cl 0.834 0.538 0.030
Cl 0.532 0.773 0.176
Cl 0.423 0.707 0.932
Cl 0.726 0.942 0.931
Cl 0.188 0.337 0.924
Cl 0.577 0.261 0.852
Cl 0.432 0.309 0.130
Cl 0.331 0.011 0.042
Cl 0.080 0.292 0.370
Cl 0.704 0.330 0.530
Cl 0.776 0.329 0.254
Cl 0.117 0.672 0.191
Cl 0.496 0.057 0.341
Cl 0.941 0.030 0.146
Cl 0.828 0.009 0.432
Cl 0.670 0.689 0.399
Cl 0.485 0.865 0.590
Cl 0.313 0.036 0.791
Cl 0.121 0.008 0.581
Cl 0.305 0.320 0.595
Cs has 7 to 9 Cl at 3.32–3.98 Å; K has 6 Cl at 3.02–3.45 Å; Tl has 7 Cl at 3.12–3.58 Å; Zn has 4 Cl at 2.19–2.39 Å; Au has 2 Cl at 2.26–2.33 Å.
Volume 30.26 Å³/atom. Energy +3.1 meV/atom.
By those neighbours, the Cs polyhedra share corners, edges and faces with one another and form a three-dimensional network; no two K share an anion; no two Tl share an anion; the Zn polyhedra share corners with one another and form isolated groups; no two Au share an anion. All the bonds between cations and anions together form a three-dimensional network.

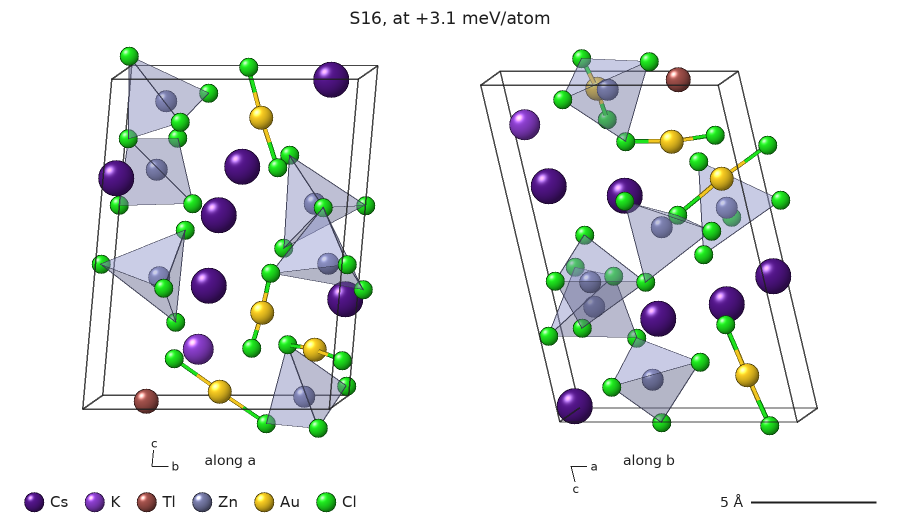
S16, at +3.1 meV/atom, seen along a (left) and along b (right), with its conventional cell outlined. Polyhedra are drawn round Zn, and the bonds of Cs, K and Tl are left out.

S17, with 42 atoms in the cell that was calculated:
P1; a 9.483, b 11.904, c 12.680, α 101.1, β 102.5, γ 111.5
Cs 0.759 0.146 0.025
Cs 0.779 0.268 0.426
Cs 0.433 0.473 0.355
Cs 0.469 0.610 0.744
Cs 0.119 0.790 0.698
Cs 0.154 0.943 0.085
K 0.741 0.583 0.071
Tl 0.135 0.479 0.983
Zn 0.217 0.127 0.450
Zn 0.375 0.268 0.010
Zn 0.813 0.474 0.745
Zn 0.087 0.597 0.338
Zn 0.529 0.827 0.085
Zn 0.699 0.925 0.662
Au 0.070 0.192 0.671
Au 0.496 0.171 0.711
Au 0.570 0.829 0.354
Au 0.903 0.815 0.370
Cl 0.607 0.353 0.156
Cl 0.951 0.006 0.337
Cl 0.633 0.996 0.509
Cl 0.190 0.294 0.556
Cl 0.344 0.080 0.907
Cl 0.365 0.167 0.340
Cl 0.721 0.328 0.848
Cl 0.541 0.918 0.770
Cl 0.292 0.680 0.497
Cl 0.611 0.417 0.590
Cl 0.173 0.253 0.083
Cl 0.875 0.657 0.873
Cl 0.020 0.389 0.275
Cl 0.029 0.465 0.707
Cl 0.499 0.673 0.188
Cl 0.391 0.416 0.914
Cl 0.730 0.751 0.601
Cl 0.300 0.731 0.941
Cl 0.873 0.623 0.396
Cl 0.554 0.009 0.190
Cl 0.946 0.089 0.782
Cl 0.740 0.837 0.029
Cl 0.277 0.016 0.568
Cl 0.103 0.684 0.195
Cs has 8 to 10 Cl at 3.39–3.94 Å; K has 7 Cl at 3.08–3.65 Å; Tl has 7 Cl at 3.04–3.51 Å; Zn has 4 Cl at 2.19–2.42 Å; Au has 2 Cl at 2.28–2.31 Å.
Volume 29.55 Å³/atom. Energy +3.6 meV/atom.
By those neighbours, the Cs polyhedra share corners, edges and faces with one another and form sheets; no two K share an anion; no two Tl share an anion; no two Zn share an anion; no two Au share an anion. All the bonds between cations and anions together form a three-dimensional network.

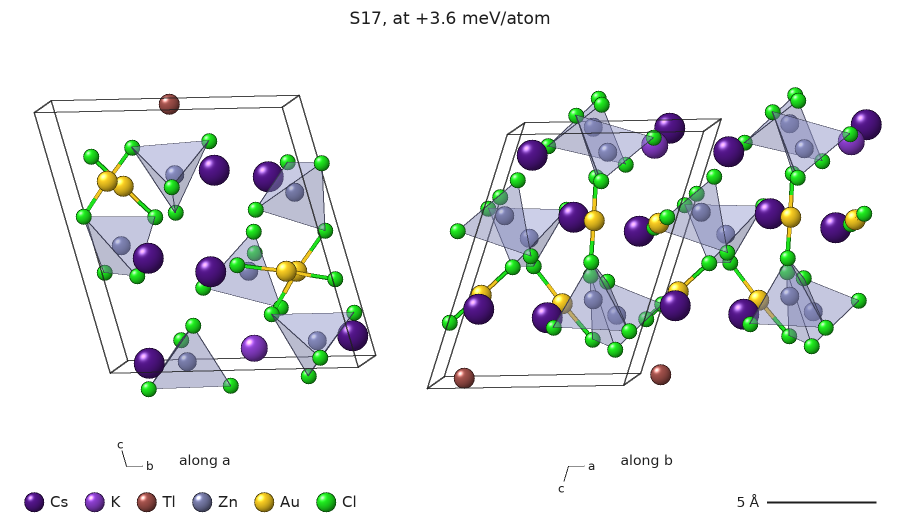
S17, at +3.6 meV/atom, seen along a (left) and along b (right), with its conventional cell outlined. Polyhedra are drawn round Zn, and the bonds of Cs, K and Tl are left out.

S25, with 42 atoms in the cell that was calculated:
P1; a 10.175, b 12.372, c 12.475, α 107.6, β 112.8, γ 104.9
Cs 0.207 0.321 0.345
Cs 0.335 0.973 0.238
Cs 0.880 0.982 0.425
Cs 0.783 0.665 0.005
Cs 0.462 0.991 0.644
Cs 0.230 0.678 0.773
K 0.535 0.256 0.054
Tl 0.674 0.706 0.635
Zn 0.747 0.019 0.067
Zn 0.403 0.324 0.722
Zn 0.767 0.337 0.582
Zn 0.132 0.651 0.316
Zn 0.424 0.655 0.210
Zn 0.127 0.987 0.891
Au 0.887 0.120 0.891
Au 0.098 0.377 0.825
Au 0.725 0.614 0.391
Au 0.899 0.437 0.367
Cl 0.962 0.997 0.184
Cl 0.533 0.813 0.410
Cl 0.844 0.212 0.054
Cl 0.683 0.138 0.540
Cl 0.624 0.324 0.857
Cl 0.638 0.081 0.185
Cl 0.431 0.505 0.711
Cl 0.281 0.635 0.490
Cl 0.963 0.363 0.517
Cl 0.246 0.156 0.087
Cl 0.603 0.411 0.492
Cl 0.862 0.504 0.210
Cl 0.472 0.484 0.220
Cl 0.932 0.473 0.803
Cl 0.156 0.577 0.134
Cl 0.015 0.806 0.896
Cl 0.109 0.829 0.340
Cl 0.262 0.282 0.832
Cl 0.499 0.721 0.088
Cl 0.611 0.860 0.865
Cl 0.313 0.988 0.837
Cl 0.968 0.753 0.559
Cl 0.922 0.005 0.732
Cl 0.268 0.159 0.525
Cs has 8 to 10 Cl at 3.31–4.09 Å (uncounted ones from 4.19); K has 8 Cl at 3.07–3.33 Å; Tl has 8 Cl at 3.27–3.63 Å; Zn has 4 Cl at 2.20–2.42 Å; Au has 2 Cl at 2.26–2.31 Å.
Volume 29.76 Å³/atom. Energy +4.5 meV/atom.
By those neighbours, the Cs polyhedra share corners, edges and faces with one another and form a three-dimensional network; no two K share an anion; no two Tl share an anion; the Zn polyhedra share corners with one another and form isolated groups; no two Au share an anion. All the bonds between cations and anions together form a three-dimensional network.

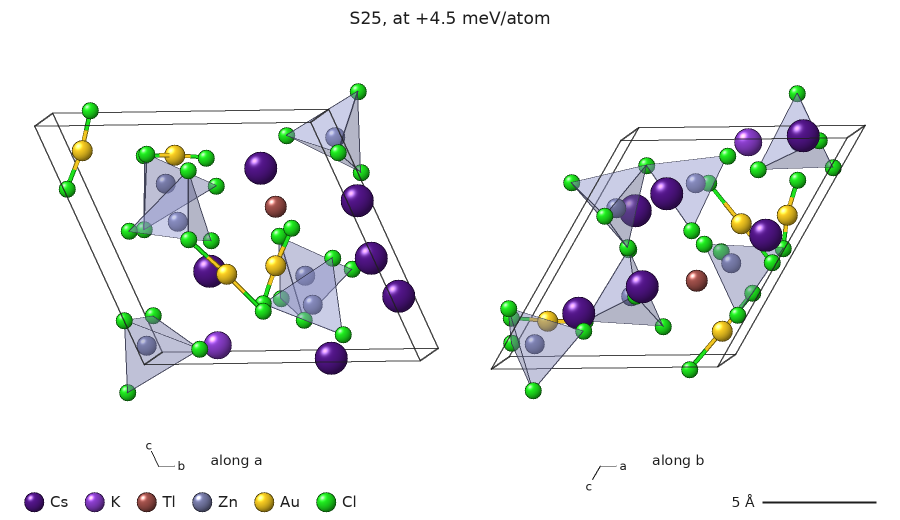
S25, at +4.5 meV/atom, seen along a (left) and along b (right), with its conventional cell outlined. Polyhedra are drawn round Zn, and the bonds of Cs, K and Tl are left out.

S129, with 42 atoms in the cell that was calculated:
P1; a 10.192, b 12.385, c 12.552, α 118.5, β 104.8, γ 99.4
Cs 0.834 0.622 0.953
Cs 0.081 0.734 0.736
Cs 0.452 0.514 0.496
Cs 0.784 0.983 0.664
Cs 0.852 0.331 0.337
Cs 0.470 0.225 0.912
K 0.489 0.958 0.225
Tl 0.038 0.360 0.062
Zn 0.661 0.933 0.947
Zn 0.690 0.272 0.604
Zn 0.202 0.430 0.760
Zn 0.825 0.684 0.340
Zn 0.217 0.803 0.452
Zn 0.247 0.143 0.109
Au 0.987 0.963 0.137
Au 0.289 0.187 0.573
Au 0.315 0.615 0.209
Au 0.538 0.637 0.078
Cl 0.731 0.788 0.802
Cl 0.140 0.605 0.418
Cl 0.777 0.972 0.163
Cl 0.169 0.454 0.593
Cl 0.772 0.129 0.474
Cl 0.434 0.864 0.926
Cl 0.727 0.286 0.794
Cl 0.803 0.510 0.153
Cl 0.459 0.494 0.857
Cl 0.180 0.932 0.081
Cl 0.127 0.547 0.914
Cl 0.652 0.786 0.299
Cl 0.233 0.788 0.262
Cl 0.146 0.211 0.692
Cl 0.019 0.873 0.453
Cl 0.133 0.091 0.903
Cl 0.775 0.647 0.484
Cl 0.436 0.184 0.464
Cl 0.421 0.939 0.622
Cl 0.756 0.132 0.984
Cl 0.487 0.202 0.194
Cl 0.394 0.444 0.169
Cl 0.144 0.262 0.241
Cl 0.765 0.465 0.626
Cs has 6 to 10 Cl at 3.35–4.09 Å (uncounted ones from 4.07); K has 8 Cl at 3.08–3.36 Å; Tl has 6 Cl at 3.08–3.58 Å; Zn has 4 Cl at 2.20–2.43 Å; Au has 2 Cl at 2.26–2.30 Å.
Volume 30.18 Å³/atom. Energy +8.4 meV/atom.
By those neighbours, the Cs polyhedra share corners, edges and faces with one another and form a three-dimensional network; no two K share an anion; no two Tl share an anion; the Zn polyhedra share corners with one another and form isolated groups; no two Au share an anion. All the bonds between cations and anions together form a three-dimensional network.

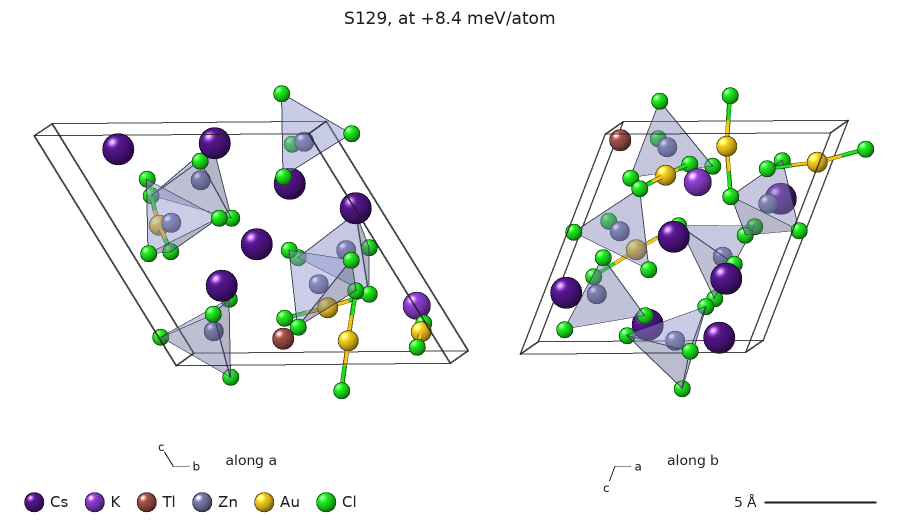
S129, at +8.4 meV/atom, seen along a (left) and along b (right), with its conventional cell outlined. Polyhedra are drawn round Zn, and the bonds of Cs, K and Tl are left out.

The lowest state's formation energy from the elements is -1.402 eV per atom. It lies at +48.6 meV/atom against the lowest mixture of the competing phases that were tried. At 0 K in this potential, Cs6KTlZn6Au4Cl24 is unstable against decomposition into CsAuCl4, Cs3Tl2Cl9, Cs2ZnCl4, K2ZnCl4, ZnCl2 and Au. In this potential, at 100 and 200 K Cs6KTlZn6Au4Cl24 is unstable, and would split into Au, Cs3Tl2Cl9, CsAuCl4, CsZnCl3, K2ZnCl4 and ZnCl2; at 300 K it is unstable, and would split into Au, CsAuCl4, CsTlZnCl4, CsZnCl3, K2ZnCl4 and ZnCl2; at 450 and 600 K it is unstable, and would split into Au, CsAuCl4, CsTlZnCl4, CsZnCl3, KAuCl4 and ZnCl2; at 750 and 900 K it is unstable, and would split into Au, Cs2ZnCl4, CsTlZnCl4, CsZnCl3, K2ZnCl4 and Cl2 gas.
